# The electronic structure of K2AgPb3AuO6, state by state (part 1 of 2)

The nominal charges in K2AgPb3AuO6 are K +1, Ag +1, Pb +2, Au +3 and O -2. A search with a learned interatomic potential found its low states, of which a few were chosen to stand for the rest. The states were relaxed in DFT (VASP 6.6.1, r²SCAN+rVV10, PAW, a cutoff of 600 eV, no spin-orbit coupling and no U), keeping their symmetry. They were picked by the potential's energies, as the lowest states of the close polymorphs and of some unlike ones, with samples of the orderings, so some low states are left out. The relaxations used a coarser k-mesh than the final energies and bands. Spins started parallel, so other magnetic orders weren't tried here. A structure is given by its space group, its conventional cell in Å and degrees, and one atom of each site, with its Wyckoff position and fractional coordinates. Wave vectors and meshes refer to the primitive cell that was calculated, which isn't always the one printed. An atom's neighbours are those within 1.2 times the distance of its nearest, with each distance scaled by the two atoms' covalent radii, and any within the sum of those radii.

F1-1, one ordering of polymorph F3, has 13 atoms in the cell that was calculated.
Its relaxation, from the learned potential's structure, with the volume in Å³/atom, the pressure in GPa, the largest force in eV/Å and the energy in meV/atom above the last step's:
18.013 +1.56 0.417 +2.77
18.375 +0.53 0.416 +2.98
18.162 +0.03 0.023 +0.02
18.165 -0.05 0.007 0.00
Relaxed:
P-1; a 5.957, b 6.581, c 6.901, α 62.4, β 85.0, γ 80.0
K 1h 0.500 0.500 0.500
K 1g 0.000 0.500 0.500
Ag 1a 0.000 0.000 0.000
Pb 2i 0.507 0.856 0.795
Pb 1b 0.000 0.000 0.500
Au 1c 0.000 0.500 0.000
O 2i 0.811 0.329 0.264
O 2i 0.801 0.097 0.732
O 2i 0.305 0.158 0.504
K has 6 O at 2.63–2.80 Å; Ag has 2 O at 2.06 Å; Pb has 4 or 6 O at 2.17–2.58 Å; Au has 2 O at 2.01 Å.
By those neighbours, the K polyhedra share faces with one another and form chains; no two Ag share an anion; the Pb polyhedra share edges with one another and form chains; no two Au share an anion. All the bonds between cations and anions together form a three-dimensional network.

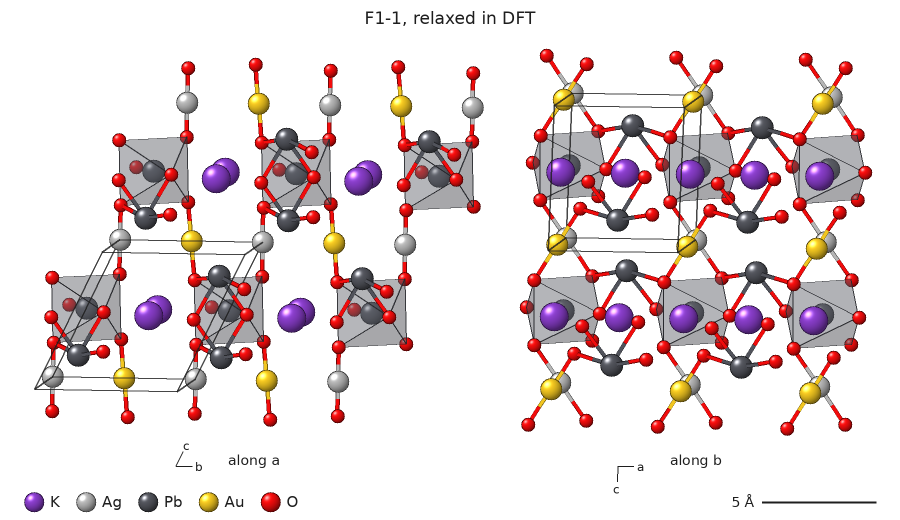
F1-1, relaxed in DFT, seen along a (left) and along b (right), with its conventional cell outlined. Polyhedra are drawn round Pb where four to nine neighbours enclose it, and the bonds of K are left out.

Volume 18.16 Å³/atom. Energy +0.1 meV/atom above DFT's lowest, where the learned potential had 0.0 above its own lowest of these.
On the final k-mesh, 4×4×4, the largest force is 0.006 eV/Å.
The gap is 1.71 eV, and the smallest direct one 1.84 eV.
The valence top lies at Y, and is 33% O p, 26% Ag d, 20% Au d, 10% Pb s and 5% Au s. Its inverse masses along x, y and z are 0.79, 1.92 and 0.13 per electron mass.
The conduction bottom lies at X, and is 38% O p, 34% Pb s, 9% K s, 8% O s and 5% Pb p. Its inverse masses along x, y and z are 1.25, 1.88 and 2.05 per electron mass.
The relaxation and the bands in r²SCAN+rVV10 took 1997 s on 16 CPU cores (Intel(R) Xeon(R) Processor).
In our DFT code, on that code's own k-mesh, r²SCAN without rVV10 gives a gap of 1.74 eV and the hybrid with 19.1% exact exchange 2.98 eV. That share is 1/ε∞, with ε∞ = 5.23 from r²SCAN's linear response for F3-1, since this one's own ε∞ wasn't calculated. Adding the shift gives 2.95 eV.
The bands nearest the valence top, in eV from it:
Γ: -1.66 -1.61 -1.34 -1.18 -0.85 -0.76 -0.56 -0.16 2.07 2.35 3.32 3.90 4.79 4.88 5.51 5.87
X: -1.75 -1.74 -1.60 -1.42 -1.27 -0.90 -0.48 -0.13 1.72 2.31 3.35 3.42 4.68 5.60 5.73 5.74
Y: -2.02 -1.75 -1.48 -1.47 -1.03 -0.54 -0.20 0.00 2.22 2.99 3.77 4.01 4.37 4.75 5.19 5.45
Z: -1.88 -1.66 -1.38 -1.08 -1.04 -0.99 -0.63 -0.36 2.31 2.62 3.33 4.10 4.69 5.10 5.17 5.62
R: -1.74 -1.69 -1.53 -1.42 -1.12 -1.00 -0.69 -0.23 2.25 3.06 3.22 3.54 4.12 5.06 5.70 5.97
T: -1.76 -1.61 -1.60 -1.10 -1.07 -1.04 -0.66 -0.56 2.21 2.82 3.34 3.65 4.08 5.29 5.78 5.84
U: -1.81 -1.51 -1.47 -1.33 -1.26 -0.67 -0.63 -0.36 2.27 2.38 3.56 3.90 4.80 4.94 5.53 5.65
V: -1.73 -1.67 -1.62 -1.23 -1.10 -0.87 -0.67 -0.08 1.98 2.51 3.72 3.79 4.17 4.29 4.85 5.39
0.25 of the way from Γ to X: -1.68 -1.61 -1.36 -1.17 -0.94 -0.70 -0.53 -0.22 2.19 2.29 3.24 3.76 4.83 4.92 5.51 5.92
0.5 of the way from Γ to X: -1.71 -1.63 -1.44 -1.19 -1.06 -0.80 -0.37 -0.34 2.09 2.39 3.13 3.55 4.76 5.18 5.53 5.93
0.75 of the way from Γ to X: -1.73 -1.63 -1.60 -1.25 -1.24 -0.89 -0.44 -0.20 1.83 2.37 3.25 3.44 4.70 5.47 5.60 5.84
0.25 of the way from Y to Γ: -1.99 -1.74 -1.50 -1.35 -1.01 -0.55 -0.23 -0.05 2.16 3.04 3.60 4.11 4.46 4.68 4.95 5.34
0.5 of the way from Y to Γ: -1.85 -1.69 -1.47 -1.28 -0.91 -0.56 -0.36 -0.12 2.05 3.11 3.19 4.12 4.54 4.71 4.82 5.67
0.75 of the way from Y to Γ: -1.70 -1.63 -1.35 -1.29 -0.85 -0.62 -0.54 -0.15 2.02 2.62 3.26 3.97 4.62 4.83 5.31 5.84
0.25 of the way from Γ to Z: -1.72 -1.61 -1.29 -1.19 -0.95 -0.66 -0.57 -0.25 2.04 2.48 3.26 4.08 4.67 4.83 5.56 5.78
0.5 of the way from Γ to Z: -1.81 -1.67 -1.28 -1.20 -0.98 -0.69 -0.56 -0.38 2.08 2.69 3.20 4.21 4.61 4.94 5.29 5.64
0.75 of the way from Γ to Z: -1.82 -1.76 -1.35 -1.13 -1.00 -0.85 -0.62 -0.38 2.20 2.72 3.26 4.08 4.88 5.01 5.08 5.55
0.25 of the way from R to Γ: -1.81 -1.64 -1.53 -1.38 -1.14 -0.89 -0.65 -0.20 2.30 2.83 3.41 3.54 4.21 4.93 5.46 5.84
0.5 of the way from R to Γ: -1.80 -1.72 -1.61 -1.23 -1.03 -0.60 -0.58 -0.25 2.31 2.51 3.43 3.88 4.26 4.88 5.16 5.66
0.75 of the way from R to Γ: -1.70 -1.62 -1.47 -1.27 -0.86 -0.56 -0.53 -0.27 2.16 2.37 3.35 4.01 4.48 4.84 5.36 5.88
0.25 of the way from Γ to T: -1.68 -1.62 -1.39 -1.26 -0.91 -0.61 -0.49 -0.26 2.13 2.40 3.34 4.00 4.52 4.85 5.33 5.89
0.5 of the way from Γ to T: -1.74 -1.72 -1.57 -1.18 -0.97 -0.73 -0.59 -0.25 2.26 2.49 3.39 3.94 4.30 4.87 5.17 5.66
0.75 of the way from Γ to T: -1.71 -1.66 -1.53 -1.18 -1.04 -0.93 -0.78 -0.32 2.27 2.68 3.40 3.72 4.12 5.08 5.54 5.75
0.25 of the way from U to Γ: -1.71 -1.70 -1.44 -1.31 -1.05 -0.71 -0.59 -0.39 2.11 2.57 3.37 4.06 4.72 5.04 5.35 5.59
0.5 of the way from U to Γ: -1.78 -1.56 -1.48 -1.22 -0.85 -0.72 -0.55 -0.41 2.00 2.65 3.22 4.30 4.43 5.06 5.36 5.63
0.75 of the way from U to Γ: -1.72 -1.57 -1.38 -1.20 -0.84 -0.73 -0.54 -0.26 2.00 2.48 3.27 4.07 4.65 4.87 5.61 5.75
0.25 of the way from Γ to V: -1.72 -1.66 -1.48 -1.25 -0.75 -0.68 -0.56 -0.20 2.12 2.60 3.21 3.84 4.67 4.82 5.29 5.92
0.5 of the way from Γ to V: -1.84 -1.77 -1.66 -1.24 -0.88 -0.58 -0.54 -0.20 2.15 2.69 3.39 3.79 4.33 4.81 5.04 5.56
0.75 of the way from Γ to V: -1.82 -1.77 -1.62 -1.25 -1.10 -0.70 -0.59 -0.14 2.17 2.44 3.74 3.77 4.16 4.41 4.90 5.52
The density of states per eV and atom, smeared by 0.1 eV, against the energy in eV from the valence top. An orbital's share counts only what lies in the atoms' spheres. Energies with no states are left out. Columns: total, O p, K d, Ag d, Au d, Pb s, Pb p.
-8.0: 0.42 0.08 0.00 0.00 0.01 0.19 0.00
-7.8: 0.69 0.13 0.00 0.01 0.01 0.32 0.00
-7.6: 0.36 0.08 0.00 0.00 0.00 0.17 0.00
-7.4: 0.05 0.01 0.00 0.00 0.00 0.02 0.00
-7.2: 0.29 0.04 0.00 0.00 0.01 0.14 0.00
-7.0: 0.34 0.05 0.00 0.00 0.01 0.16 0.00
-6.8: 0.10 0.02 0.00 0.00 0.00 0.05 0.00
-6.0: 0.02 0.01 0.00 0.00 0.00 0.00 0.00
-5.8: 0.13 0.05 0.00 0.00 0.03 0.00 0.01
-5.6: 0.21 0.09 0.00 0.01 0.05 0.01 0.01
-5.4: 0.22 0.09 0.00 0.01 0.05 0.01 0.01
-5.2: 0.17 0.06 0.00 0.01 0.04 0.00 0.00
-5.0: 0.35 0.13 0.00 0.05 0.05 0.00 0.02
-4.8: 0.67 0.24 0.00 0.10 0.09 0.00 0.04
-4.6: 0.70 0.25 0.00 0.10 0.10 0.00 0.04
-4.4: 0.51 0.18 0.00 0.07 0.07 0.00 0.03
-4.2: 0.52 0.17 0.00 0.07 0.10 0.00 0.02
-4.0: 0.79 0.26 0.00 0.13 0.14 0.00 0.04
-3.8: 0.72 0.23 0.00 0.14 0.11 0.00 0.04
-3.6: 0.89 0.27 0.00 0.20 0.12 0.01 0.04
-3.4: 0.92 0.23 0.00 0.28 0.12 0.01 0.03
-3.2: 0.99 0.21 0.00 0.37 0.12 0.01 0.03
-3.0: 1.11 0.22 0.00 0.44 0.16 0.01 0.02
-2.8: 1.27 0.32 0.00 0.20 0.41 0.01 0.03
-2.6: 1.40 0.44 0.00 0.16 0.43 0.01 0.03
-2.4: 1.11 0.53 0.00 0.10 0.14 0.01 0.03
-2.2: 0.99 0.53 0.00 0.08 0.07 0.01 0.03
-2.0: 0.88 0.47 0.01 0.08 0.05 0.01 0.02
-1.8: 1.05 0.57 0.01 0.07 0.07 0.02 0.03
-1.6: 0.96 0.47 0.00 0.08 0.08 0.03 0.03
-1.4: 0.65 0.29 0.00 0.07 0.07 0.03 0.02
-1.2: 0.70 0.32 0.00 0.10 0.08 0.02 0.02
-1.0: 0.60 0.27 0.00 0.09 0.07 0.02 0.01
-0.8: 0.62 0.27 0.00 0.07 0.10 0.02 0.01
-0.6: 0.67 0.29 0.00 0.07 0.13 0.02 0.01
-0.4: 0.51 0.22 0.00 0.05 0.10 0.03 0.01
-0.2: 0.37 0.16 0.00 0.03 0.06 0.02 0.01
0.0: 0.08 0.03 0.00 0.01 0.01 0.00 0.00
1.6: 0.01 0.00 0.00 0.00 0.00 0.00 0.00
1.8: 0.02 0.00 0.00 0.00 0.00 0.00 0.00
2.0: 0.27 0.07 0.00 0.00 0.01 0.05 0.03
2.2: 0.44 0.14 0.00 0.01 0.01 0.09 0.03
2.4: 0.27 0.08 0.00 0.01 0.01 0.05 0.03
2.6: 0.25 0.06 0.00 0.01 0.01 0.03 0.04
2.8: 0.18 0.03 0.00 0.01 0.01 0.01 0.03
3.0: 0.10 0.02 0.00 0.00 0.00 0.00 0.02
3.2: 0.20 0.04 0.00 0.00 0.00 0.01 0.03
3.4: 0.38 0.07 0.01 0.01 0.01 0.02 0.05
3.6: 0.30 0.05 0.00 0.01 0.01 0.02 0.04
3.8: 0.30 0.06 0.01 0.01 0.01 0.02 0.03
4.0: 0.33 0.07 0.01 0.01 0.02 0.02 0.04
4.2: 0.39 0.08 0.01 0.01 0.03 0.03 0.04
4.4: 0.26 0.05 0.01 0.01 0.02 0.02 0.03
4.6: 0.25 0.04 0.01 0.00 0.01 0.02 0.04
4.8: 0.30 0.04 0.01 0.01 0.01 0.02 0.04
5.0: 0.31 0.04 0.01 0.01 0.01 0.01 0.05
5.2: 0.36 0.05 0.01 0.01 0.01 0.01 0.07
5.4: 0.32 0.04 0.01 0.00 0.01 0.01 0.06
5.6: 0.41 0.05 0.02 0.00 0.01 0.01 0.08
5.8: 0.34 0.04 0.02 0.00 0.01 0.01 0.08
6.0: 0.37 0.05 0.02 0.00 0.01 0.01 0.07
6.2: 0.39 0.05 0.03 0.00 0.01 0.01 0.07
6.4: 0.43 0.06 0.03 0.01 0.01 0.01 0.07
6.6: 0.37 0.04 0.05 0.00 0.01 0.01 0.06
6.8: 0.36 0.03 0.08 0.00 0.00 0.00 0.05
7.0: 0.39 0.03 0.11 0.00 0.00 0.00 0.04
7.2: 0.38 0.03 0.09 0.00 0.00 0.00 0.05
7.4: 0.42 0.03 0.10 0.00 0.00 0.00 0.06
7.6: 0.33 0.03 0.08 0.00 0.00 0.00 0.05
7.8: 0.51 0.05 0.11 0.00 0.00 0.00 0.07
8.0: 0.43 0.04 0.10 0.00 0.00 0.00 0.07
8.2: 0.40 0.04 0.08 0.00 0.00 0.00 0.07
8.4: 0.51 0.05 0.09 0.00 0.00 0.00 0.09
8.6: 0.45 0.04 0.10 0.00 0.00 0.00 0.07

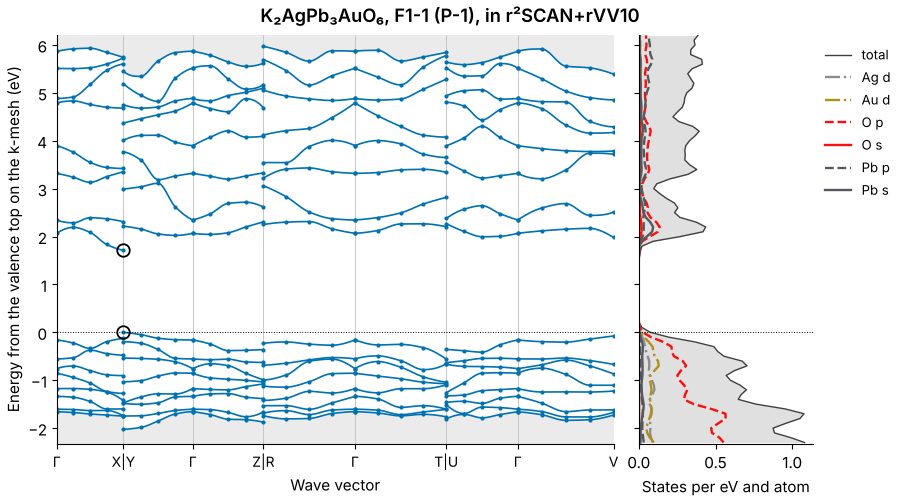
Bands and density of states of F1-1, in its cell of 13 atoms. The gap is 1.71 eV and indirect. The valence top lies at Y with most weight on O p, and the conduction bottom at X with most on O p. Dots are calculated levels and lines join them in order of energy; only 16 bands round the valence top were kept, and any others lie in the grey areas. Rings mark the band edges.

F1-SQS, a special quasirandom structure of polymorph F3, has 39 atoms in the cell that was calculated.
Its relaxation, from the learned potential's structure, with the volume in Å³/atom, the pressure in GPa, the largest force in eV/Å and the energy in meV/atom above the last step's:
17.992 +1.54 0.421 +2.68
18.354 +0.54 0.421 +2.72
18.161 +0.10 0.043 +0.02
18.203 -0.16 0.035 +0.10
18.178 -0.03 0.043 +0.03
18.109 +0.19 0.115 +0.35
18.163 -0.01 0.020 0.00
Relaxed:
P1; a 8.752, b 8.793, c 9.603, α 78.4, β 78.1, γ 88.4
K 0.335 0.834 0.333
K 0.172 0.661 0.167
K 0.999 0.500 0.001
K 0.832 0.334 0.833
K 0.666 0.169 0.667
K 0.504 0.001 0.501
Ag 0.001 0.999 0.000
Ag 0.667 0.668 0.667
Ag 0.166 0.167 0.668
Pb 0.647 0.852 0.997
Pb 0.022 0.813 0.670
Pb 0.335 0.836 0.834
Pb 0.315 0.520 0.667
Pb 0.686 0.482 0.336
Pb 0.998 0.497 0.501
Pb 0.982 0.186 0.333
Pb 0.354 0.149 0.000
Pb 0.670 0.168 0.167
Au 0.837 0.833 0.333
Au 0.503 0.500 0.996
Au 0.335 0.330 0.338
O 0.019 0.749 0.422
O 0.653 0.915 0.246
O 0.253 0.514 0.425
O 0.417 0.148 0.249
O 0.288 0.785 0.625
O 0.382 0.882 0.044
O 0.685 0.420 0.086
O 0.320 0.582 0.909
O 0.921 0.188 0.089
O 0.083 0.814 0.907
O 0.953 0.451 0.291
O 0.049 0.548 0.708
O 0.351 0.087 0.762
O 0.979 0.247 0.578
O 0.587 0.856 0.759
O 0.745 0.481 0.576
O 0.619 0.117 0.960
O 0.716 0.217 0.375
K has 6 O at 2.62–2.84 Å; Ag has 2 O at 2.05–2.06 Å; Pb has 4 or 6 O at 2.17–2.57 Å; Au has 2 O at 2.01–2.02 Å.
By those neighbours, the K polyhedra share faces with one another and form chains; no two Ag share an anion; the Pb polyhedra share edges with one another and form chains; no two Au share an anion. All the bonds between cations and anions together form a three-dimensional network.

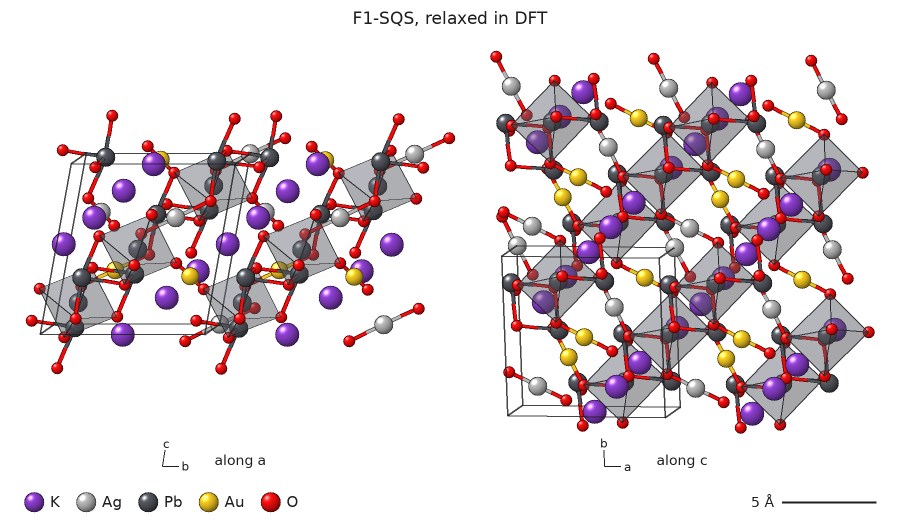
F1-SQS, relaxed in DFT, seen along a (left) and along c (right), with its conventional cell outlined. Polyhedra are drawn round Pb where four to nine neighbours enclose it, and the bonds of K are left out.

F2-1, one ordering of polymorph F2, has 26 atoms in the cell that was calculated.
Its relaxation, from the learned potential's structure, with the volume in Å³/atom, the pressure in GPa, the largest force in eV/Å and the energy in meV/atom above the last step's:
18.627 +1.55 0.421 +2.80
19.002 +0.56 0.413 +2.72
18.807 +0.02 0.036 0.00
Relaxed:
P1; a 5.971, b 7.023, c 11.769, α 83.2, β 88.1, γ 86.6
K 0.022 0.248 0.253
K 0.522 0.248 0.253
K 0.261 0.818 0.785
K 0.783 0.677 0.720
Ag 0.522 0.748 0.253
Ag 0.522 0.247 0.753
Pb 0.077 0.733 0.089
Pb 0.967 0.763 0.417
Pb 0.432 0.971 0.497
Pb 0.912 0.178 0.566
Pb 0.132 0.318 0.940
Pb 0.612 0.525 0.008
Au 0.613 0.024 0.013
Au 0.431 0.472 0.493
O 0.783 0.242 0.053
O 0.260 0.253 0.453
O 0.750 0.572 0.171
O 0.293 0.924 0.334
O 0.275 0.438 0.089
O 0.769 0.058 0.417
O 0.605 0.691 0.526
O 0.438 0.805 0.979
O 0.578 0.021 0.656
O 0.466 0.474 0.849
O 0.097 0.883 0.575
O 0.947 0.613 0.931
K has 5 or 6 O at 2.54–2.84 Å; Ag has 2 O at 2.07 Å; Pb has 4 or 6 O at 2.16–2.52 Å; Au has 2 O at 1.99–2.00 Å.
By those neighbours, the K polyhedra share edges and faces with one another and form chains; no two Ag share an anion; the Pb polyhedra share edges with one another and form chains; no two Au share an anion. All the bonds between cations and anions together form a three-dimensional network.

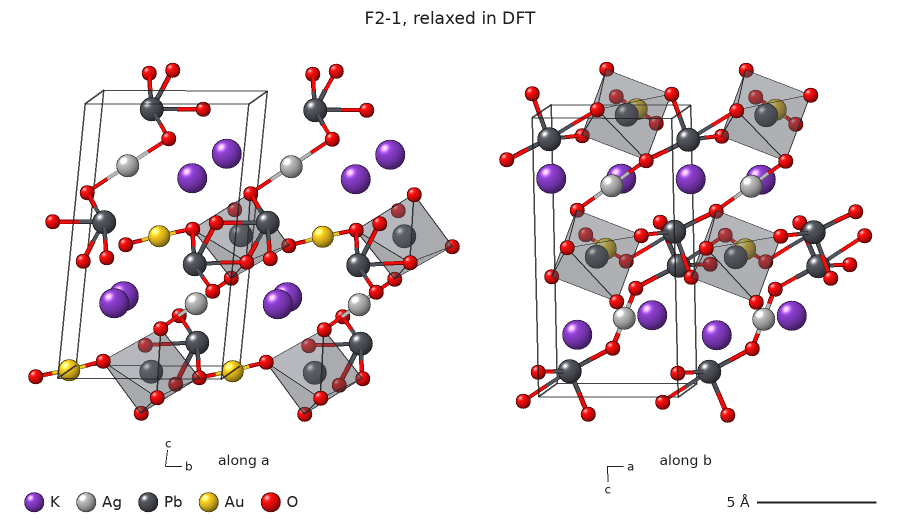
F2-1, relaxed in DFT, seen along a (left) and along b (right), with its conventional cell outlined. Polyhedra are drawn round Pb where four to nine neighbours enclose it, and the bonds of K are left out.

Volume 18.81 Å³/atom. Energy +14.0 meV/atom above DFT's lowest, where the learned potential had +11.3 above its own lowest of these.
On the final k-mesh, 4×4×2, the largest force is 0.039 eV/Å.
The gap is 1.76 eV, and the smallest direct one 1.85 eV.
The valence top lies at X, and is 51% O p, 19% Au d, 18% Ag d and 5% Pb s. Its inverse masses along x, y and z are 0.56, 0.87 and 0.79 per electron mass.
The conduction bottom lies at T, and is 38% O p, 34% Pb s, 9% K s, 7% O s and 5% Pb p. Its inverse masses along x, y and z are 0.93, 1.61 and 1.87 per electron mass.
The relaxation and the bands in r²SCAN+rVV10 took 1214 s on 16 CPU cores (AMD EPYC).
In our DFT code, on that code's own k-mesh, r²SCAN without rVV10 gives a gap of 1.96 eV and the hybrid with 19.1% exact exchange 3.26 eV. That share is 1/ε∞, with ε∞ = 5.23 from r²SCAN's linear response for F3-1, since this one's own ε∞ wasn't calculated. Adding the shift gives 3.07 eV.
The bands nearest the valence top, in eV from it:
Γ: -1.18 -0.81 -0.73 -0.66 -0.52 -0.45 -0.36 -0.17 2.13 2.22 2.26 2.58 3.35 3.55 3.76 3.82
X: -1.22 -1.03 -1.01 -0.65 -0.50 -0.24 -0.14 0.00 2.12 2.32 2.66 3.06 3.13 3.43 3.96 3.97
Y: -0.89 -0.85 -0.72 -0.67 -0.55 -0.40 -0.38 -0.34 1.98 2.27 2.37 2.64 3.20 3.36 3.91 4.07
Z: -1.10 -1.05 -1.02 -0.94 -0.79 -0.52 -0.18 -0.17 2.11 2.16 2.22 2.35 3.27 3.79 3.79 4.10
R: -1.05 -1.02 -0.95 -0.88 -0.63 -0.59 -0.45 -0.20 1.95 2.13 2.49 2.68 3.01 3.75 3.79 3.80
T: -1.12 -1.04 -1.02 -0.90 -0.67 -0.48 -0.28 -0.08 1.76 2.24 2.34 2.57 3.13 3.51 3.65 4.15
U: -1.11 -1.07 -0.92 -0.74 -0.62 -0.56 -0.47 -0.35 2.05 2.20 2.44 2.55 3.30 3.56 3.63 3.71
V: -1.15 -1.04 -0.69 -0.65 -0.57 -0.42 -0.17 -0.08 2.11 2.28 2.75 2.92 3.47 3.49 3.62 3.87
0.5 of the way from Γ to X: -1.24 -1.02 -0.81 -0.60 -0.51 -0.35 -0.27 -0.08 2.02 2.36 2.40 3.00 3.21 3.49 3.62 3.97
0.5 of the way from Y to Γ: -1.06 -0.80 -0.72 -0.67 -0.53 -0.43 -0.37 -0.24 2.03 2.22 2.46 2.50 3.29 3.44 3.83 4.03
0.5 of the way from Γ to Z: -1.11 -0.98 -0.91 -0.72 -0.62 -0.43 -0.29 -0.18 2.03 2.14 2.35 2.66 3.09 3.60 3.84 4.01
0.5 of the way from R to Γ: -1.16 -1.03 -0.84 -0.72 -0.69 -0.34 -0.28 -0.04 1.99 2.19 2.36 2.58 3.27 3.53 3.57 3.95
0.5 of the way from Γ to T: -1.12 -1.03 -0.83 -0.75 -0.63 -0.34 -0.29 -0.22 1.98 2.04 2.51 2.61 3.21 3.55 3.59 3.92
0.5 of the way from U to Γ: -1.20 -0.98 -0.85 -0.71 -0.67 -0.43 -0.21 -0.07 1.93 2.21 2.52 2.54 3.17 3.40 3.81 3.98
0.5 of the way from Γ to V: -1.15 -0.98 -0.76 -0.58 -0.54 -0.39 -0.28 -0.13 2.01 2.35 2.42 2.95 3.26 3.41 3.69 4.02
The density of states per eV and atom, smeared by 0.1 eV, against the energy in eV from the valence top. An orbital's share counts only what lies in the atoms' spheres. Energies with no states are left out. Columns: total, O p, K d, Ag d, Au d, Pb s, Pb p.
-8.0: 0.50 0.10 0.00 0.00 0.01 0.23 0.00
-7.8: 0.72 0.14 0.00 0.01 0.01 0.34 0.00
-7.6: 0.24 0.05 0.00 0.00 0.00 0.11 0.00
-7.4: 0.07 0.01 0.00 0.00 0.00 0.03 0.00
-7.2: 0.34 0.05 0.00 0.00 0.01 0.16 0.00
-7.0: 0.29 0.05 0.00 0.00 0.01 0.13 0.00
-6.8: 0.07 0.01 0.00 0.00 0.00 0.03 0.00
-6.0: 0.06 0.03 0.00 0.00 0.02 0.00 0.00
-5.8: 0.14 0.06 0.00 0.00 0.03 0.00 0.01
-5.6: 0.26 0.10 0.00 0.01 0.05 0.01 0.01
-5.4: 0.14 0.06 0.00 0.01 0.03 0.01 0.01
-5.2: 0.20 0.08 0.00 0.02 0.04 0.01 0.01
-5.0: 0.42 0.16 0.00 0.06 0.05 0.01 0.02
-4.8: 0.50 0.18 0.00 0.06 0.08 0.00 0.03
-4.6: 0.61 0.22 0.00 0.07 0.09 0.00 0.04
-4.4: 0.62 0.22 0.00 0.08 0.10 0.00 0.03
-4.2: 0.48 0.17 0.00 0.07 0.07 0.00 0.03
-4.0: 0.75 0.25 0.00 0.14 0.11 0.00 0.04
-3.8: 0.71 0.23 0.00 0.14 0.10 0.00 0.03
-3.6: 0.83 0.26 0.00 0.18 0.11 0.01 0.04
-3.4: 1.04 0.27 0.00 0.33 0.11 0.01 0.04
-3.2: 1.07 0.23 0.00 0.43 0.11 0.01 0.03
-3.0: 1.06 0.24 0.00 0.41 0.12 0.01 0.03
-2.8: 1.09 0.32 0.00 0.18 0.28 0.01 0.03
-2.6: 1.58 0.45 0.00 0.18 0.54 0.01 0.03
-2.4: 1.17 0.48 0.00 0.10 0.25 0.01 0.03
-2.2: 0.90 0.46 0.00 0.06 0.09 0.01 0.02
-2.0: 0.92 0.51 0.01 0.06 0.06 0.01 0.02
-1.8: 1.03 0.56 0.01 0.06 0.08 0.02 0.02
-1.6: 0.86 0.41 0.00 0.08 0.09 0.03 0.02
-1.4: 0.74 0.33 0.00 0.10 0.08 0.03 0.02
-1.2: 0.73 0.34 0.00 0.12 0.07 0.02 0.02
-1.0: 0.63 0.28 0.00 0.09 0.08 0.02 0.01
-0.8: 0.58 0.25 0.00 0.06 0.09 0.02 0.01
-0.6: 0.59 0.25 0.00 0.05 0.12 0.02 0.01
-0.4: 0.53 0.21 0.00 0.06 0.10 0.02 0.01
-0.2: 0.42 0.18 0.00 0.04 0.07 0.03 0.01
0.0: 0.11 0.05 0.00 0.01 0.02 0.01 0.00
1.8: 0.04 0.01 0.00 0.00 0.00 0.01 0.00
2.0: 0.28 0.07 0.00 0.01 0.01 0.05 0.02
2.2: 0.45 0.13 0.00 0.01 0.01 0.09 0.03
2.4: 0.30 0.08 0.00 0.01 0.01 0.05 0.03
2.6: 0.27 0.06 0.00 0.01 0.01 0.03 0.04
2.8: 0.13 0.02 0.00 0.00 0.00 0.01 0.02
3.0: 0.14 0.02 0.00 0.00 0.00 0.01 0.02
3.2: 0.24 0.04 0.00 0.01 0.01 0.01 0.03
3.4: 0.26 0.05 0.00 0.01 0.01 0.01 0.03
3.6: 0.28 0.05 0.00 0.01 0.01 0.02 0.03
3.8: 0.41 0.07 0.01 0.02 0.01 0.02 0.04
4.0: 0.38 0.07 0.01 0.01 0.01 0.03 0.04
4.2: 0.35 0.07 0.01 0.01 0.02 0.02 0.04
4.4: 0.27 0.05 0.01 0.01 0.02 0.02 0.03
4.6: 0.29 0.04 0.01 0.01 0.01 0.02 0.04
4.8: 0.28 0.04 0.01 0.00 0.01 0.01 0.05
5.0: 0.37 0.05 0.01 0.01 0.01 0.01 0.06
5.2: 0.29 0.04 0.01 0.00 0.01 0.01 0.05
5.4: 0.29 0.04 0.01 0.00 0.01 0.01 0.05
5.6: 0.43 0.06 0.02 0.00 0.01 0.01 0.08
5.8: 0.38 0.05 0.02 0.00 0.01 0.01 0.07
6.0: 0.26 0.03 0.02 0.00 0.01 0.01 0.05
6.2: 0.39 0.05 0.03 0.00 0.01 0.01 0.06
6.4: 0.41 0.05 0.04 0.00 0.01 0.01 0.06
6.6: 0.44 0.05 0.07 0.00 0.01 0.01 0.06
6.8: 0.46 0.04 0.09 0.00 0.01 0.01 0.06
7.0: 0.47 0.04 0.09 0.00 0.00 0.01 0.06
7.2: 0.49 0.04 0.11 0.00 0.00 0.01 0.06
7.4: 0.35 0.03 0.07 0.00 0.00 0.00 0.05
7.6: 0.32 0.03 0.06 0.00 0.00 0.00 0.04
7.8: 0.52 0.05 0.10 0.00 0.00 0.01 0.07
8.0: 0.51 0.05 0.10 0.00 0.00 0.00 0.07
8.2: 0.34 0.03 0.07 0.00 0.00 0.00 0.05

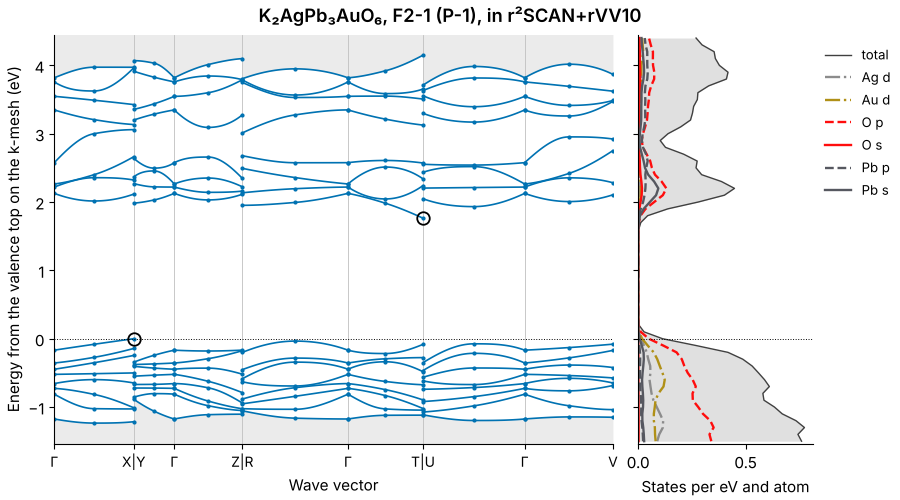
Bands and density of states of F2-1, in its cell of 26 atoms. The gap is 1.76 eV and indirect. The valence top lies at X with most weight on O p, and the conduction bottom at T with most on O p. Dots are calculated levels and lines join them in order of energy; only 16 bands round the valence top were kept, and any others lie in the grey areas. Rings mark the band edges.

F2-53, an ordering of polymorph F2, has 52 atoms in the cell that was calculated.
Its relaxation, from the learned potential's structure, with the volume in Å³/atom, the pressure in GPa, the largest force in eV/Å and the energy in meV/atom above the last step's:
19.022 -3.44 2.129 +137.09
18.722 -3.02 2.139 +134.50
18.711 -2.91 2.087 +112.18
18.870 -2.88 1.903 +87.44
18.990 -2.63 1.550 +57.91
18.927 -2.03 1.218 +35.65
18.911 -1.38 0.915 +20.15
18.795 -0.83 0.695 +11.24
18.802 -0.29 2.084 +8.76
18.675 +0.89 1.774 +10.27
18.610 +0.38 1.582 +6.39
18.778 +0.41 1.260 +5.59
18.834 +0.21 1.373 +7.04
18.581 +0.39 1.409 +5.79
18.791 -0.35 0.835 +4.35
18.775 -0.23 1.347 +3.81
18.782 +0.10 0.949 +3.53
18.782 +0.12 0.945 +3.53
18.456 +0.87 0.952 +4.08
18.756 +0.06 0.255 +0.42
18.726 +0.13 0.168 +0.17
18.750 +0.01 0.166 +0.07
18.757 0.00 0.031 0.00
Relaxed:
P1; a 8.861, b 9.495, c 12.960, α 71.6, β 70.7, γ 81.5
K 0.399 0.472 0.898
K 0.256 0.282 0.742
K 0.973 0.500 0.751
K 0.675 0.934 0.217
K 0.312 0.085 0.282
K 0.751 0.772 0.744
K 0.482 0.007 0.753
K 0.781 0.597 0.283
Ag 0.235 0.763 0.747
Ag 0.267 0.700 0.502
Ag 0.765 0.253 0.262
Ag 0.772 0.199 0.505
Pb 0.111 0.070 0.586
Pb 0.518 0.948 0.508
Pb 0.911 0.841 0.433
Pb 0.558 0.693 0.061
Pb 0.959 0.569 0.990
Pb 0.866 0.952 0.915
Pb 0.617 0.568 0.582
Pb 0.021 0.451 0.495
Pb 0.415 0.328 0.427
Pb 0.172 0.444 0.192
Pb 0.060 0.186 0.057
Pb 0.455 0.079 0.995
Au 0.705 0.321 0.996
Au 0.239 0.755 0.242
Au 0.745 0.253 0.744
Au 0.203 0.834 0.989
O 0.744 0.537 0.951
O 0.227 0.481 0.538
O 0.994 0.746 0.829
O 0.481 0.774 0.671
O 0.097 0.396 0.918
O 0.865 0.628 0.575
O 0.302 0.915 0.481
O 0.670 0.106 0.029
O 0.062 0.607 0.320
O 0.424 0.890 0.156
O 0.676 0.778 0.427
O 0.285 0.227 0.080
O 0.247 0.049 0.942
O 0.734 0.976 0.547
O 0.511 0.236 0.824
O 0.980 0.279 0.662
O 0.617 0.900 0.916
O 0.359 0.128 0.582
O 0.802 0.420 0.471
O 0.169 0.617 0.027
O 0.566 0.123 0.348
O 0.943 0.409 0.165
O 0.175 0.270 0.425
O 0.798 0.739 0.069
K has 4 to 6 O at 2.48–2.97 Å; Ag has 2 O at 2.03–2.11 Å; Pb has 3 to 6 O at 2.14–2.53 Å; Au has 2 O at 1.99–2.03 Å.
By those neighbours, the K polyhedra share corners, edges and faces with one another and form chains; no two Ag share an anion; the Pb polyhedra share corners and edges with one another and form chains; no two Au share an anion. All the bonds between cations and anions together form a three-dimensional network.

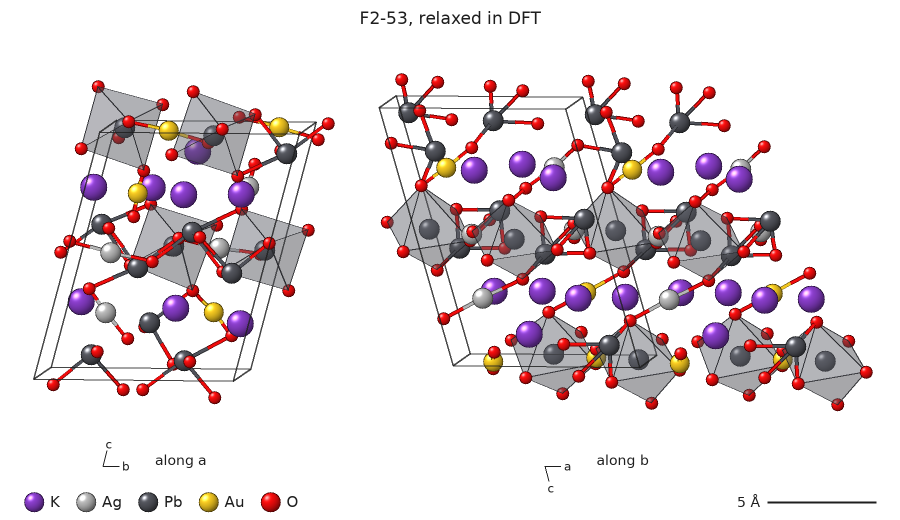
F2-53, relaxed in DFT, seen along a (left) and along b (right), with its conventional cell outlined. Polyhedra are drawn round Pb where four to nine neighbours enclose it, and the bonds of K are left out.

Volume 18.76 Å³/atom. Energy +22.7 meV/atom above DFT's lowest, where the learned potential had +19.7 above its own lowest of these.
On the final k-mesh, 3×3×2, the largest force is 0.029 eV/Å.
The gap is 1.89 eV, and direct.
The valence top lies at k = (-0.333, 0.333, 0.000) in the calculated cell's axes, and is 43% O p, 23% Au d, 20% Ag d, 4% Au s and 4% Pb s. Its inverse masses along x, y and z are 0.19, 0.40 and 0.80 per electron mass.
The conduction bottom lies at k = (-0.333, 0.333, 0.000) in the calculated cell's axes, and is 41% O p, 29% Pb s, 7% O s, 7% Pb p and 4% K s. Its inverse masses along x, y and z are 0.56, 0.24 and 0.79 per electron mass.
The relaxation and the bands in r²SCAN+rVV10 took 12277 s on 16 CPU cores (Intel(R) Xeon(R) Processor), not counting earlier runs of it.
In our DFT code, on that code's own k-mesh, r²SCAN without rVV10 gives a gap of 1.87 eV and the hybrid with 19.1% exact exchange 3.15 eV. That share is 1/ε∞, with ε∞ = 5.23 from r²SCAN's linear response for F3-1, since this one's own ε∞ wasn't calculated. Adding the shift gives 3.17 eV.
The density of states per eV and atom, smeared by 0.1 eV, against the energy in eV from the valence top. An orbital's share counts only what lies in the atoms' spheres. Energies with no states are left out. Columns: total, K d, Pb s, Pb p, Ag d, Au d, O p.
-8.0: 0.39 0.00 0.18 0.00 0.00 0.01 0.07
-7.8: 0.53 0.00 0.24 0.00 0.00 0.01 0.10
-7.6: 0.45 0.00 0.20 0.00 0.00 0.01 0.09
-7.4: 0.13 0.00 0.06 0.00 0.00 0.00 0.03
-7.2: 0.28 0.00 0.13 0.00 0.00 0.01 0.04
-7.0: 0.30 0.00 0.14 0.00 0.01 0.01 0.05
-6.8: 0.15 0.00 0.07 0.00 0.00 0.00 0.03
-6.6: 0.02 0.00 0.01 0.00 0.00 0.00 0.00
-6.0: 0.01 0.00 0.00 0.00 0.00 0.00 0.00
-5.8: 0.12 0.00 0.00 0.01 0.00 0.03 0.05
-5.6: 0.14 0.00 0.00 0.01 0.00 0.03 0.06
-5.4: 0.20 0.00 0.01 0.01 0.01 0.04 0.08
-5.2: 0.26 0.00 0.01 0.01 0.03 0.04 0.10
-5.0: 0.35 0.00 0.01 0.01 0.04 0.05 0.13
-4.8: 0.50 0.00 0.01 0.03 0.08 0.06 0.18
-4.6: 0.55 0.00 0.00 0.03 0.08 0.07 0.20
-4.4: 0.63 0.00 0.00 0.04 0.08 0.09 0.23
-4.2: 0.53 0.00 0.00 0.03 0.08 0.08 0.19
-4.0: 0.65 0.00 0.00 0.03 0.11 0.11 0.21
-3.8: 0.72 0.00 0.01 0.03 0.15 0.11 0.23
-3.6: 0.79 0.00 0.01 0.03 0.21 0.10 0.23
-3.4: 0.94 0.00 0.01 0.04 0.28 0.11 0.25
-3.2: 1.00 0.00 0.01 0.03 0.33 0.12 0.24
-3.0: 1.16 0.00 0.01 0.03 0.43 0.14 0.26
-2.8: 1.19 0.00 0.01 0.03 0.31 0.23 0.31
-2.6: 1.13 0.00 0.01 0.03 0.13 0.33 0.36
-2.4: 1.27 0.00 0.01 0.03 0.10 0.37 0.46
-2.2: 1.11 0.00 0.01 0.03 0.08 0.18 0.51
-2.0: 0.99 0.00 0.01 0.03 0.08 0.08 0.51
-1.8: 0.87 0.00 0.01 0.02 0.07 0.06 0.47
-1.6: 0.80 0.00 0.02 0.02 0.08 0.06 0.41
-1.4: 0.75 0.00 0.02 0.02 0.09 0.07 0.35
-1.2: 0.81 0.00 0.02 0.02 0.09 0.09 0.38
-1.0: 0.77 0.00 0.02 0.02 0.08 0.12 0.34
-0.8: 0.69 0.00 0.02 0.01 0.07 0.13 0.30
-0.6: 0.64 0.00 0.03 0.01 0.05 0.12 0.28
-0.4: 0.60 0.00 0.03 0.01 0.05 0.12 0.25
-0.2: 0.38 0.00 0.02 0.01 0.04 0.07 0.16
0.0: 0.20 0.00 0.01 0.00 0.02 0.04 0.08
0.2: 0.01 0.00 0.00 0.00 0.00 0.00 0.00
1.8: 0.06 0.00 0.01 0.00 0.00 0.00 0.02
2.0: 0.30 0.00 0.07 0.02 0.01 0.01 0.09
2.2: 0.37 0.00 0.09 0.02 0.01 0.01 0.12
2.4: 0.24 0.00 0.04 0.03 0.01 0.00 0.07
2.6: 0.22 0.00 0.02 0.04 0.01 0.00 0.04
2.8: 0.18 0.00 0.01 0.03 0.01 0.00 0.03
3.0: 0.18 0.00 0.01 0.03 0.00 0.00 0.03
3.2: 0.20 0.00 0.01 0.03 0.00 0.01 0.03
3.4: 0.26 0.00 0.01 0.04 0.01 0.01 0.04
3.6: 0.30 0.00 0.02 0.04 0.01 0.01 0.05
3.8: 0.37 0.01 0.02 0.04 0.01 0.01 0.06
4.0: 0.40 0.01 0.02 0.05 0.01 0.02 0.07
4.2: 0.36 0.01 0.02 0.04 0.01 0.02 0.06
4.4: 0.34 0.01 0.02 0.04 0.01 0.02 0.06
4.6: 0.30 0.01 0.01 0.04 0.01 0.01 0.05
4.8: 0.31 0.01 0.01 0.05 0.00 0.01 0.05
5.0: 0.33 0.01 0.01 0.05 0.00 0.01 0.05
5.2: 0.30 0.01 0.01 0.05 0.00 0.01 0.04
5.4: 0.33 0.01 0.01 0.06 0.00 0.01 0.05
5.6: 0.35 0.02 0.01 0.06 0.00 0.01 0.05
5.8: 0.34 0.02 0.01 0.06 0.00 0.01 0.04
6.0: 0.35 0.02 0.01 0.06 0.00 0.01 0.04
6.2: 0.33 0.02 0.01 0.06 0.00 0.01 0.04
6.4: 0.36 0.03 0.01 0.06 0.00 0.01 0.04
6.6: 0.41 0.05 0.01 0.06 0.00 0.01 0.04
6.8: 0.46 0.07 0.01 0.06 0.00 0.01 0.05
7.0: 0.46 0.07 0.01 0.07 0.00 0.01 0.05
7.2: 0.38 0.07 0.00 0.05 0.00 0.00 0.03
7.4: 0.36 0.07 0.00 0.04 0.00 0.00 0.03
7.6: 0.41 0.08 0.00 0.05 0.00 0.00 0.04
7.8: 0.45 0.08 0.00 0.06 0.00 0.00 0.04
8.0: 0.47 0.09 0.00 0.07 0.00 0.00 0.04
8.2: 0.43 0.09 0.00 0.06 0.00 0.00 0.04

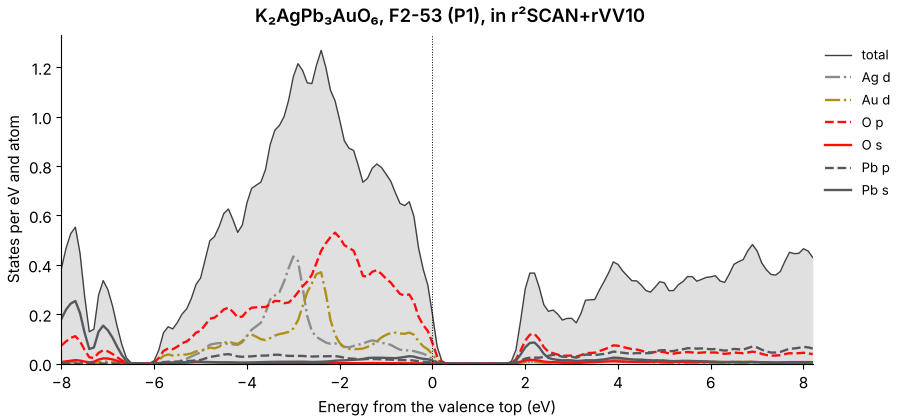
Density of states of F2-53, smeared by 0.1 eV. The gap on the k-mesh is 1.89 eV. The valence top has most weight on O p, and the conduction bottom on O p. No bands along a path were calculated for this cell of 52 atoms.

F2-9, an ordering of polymorph F2, has 52 atoms in the cell that was calculated.
Its relaxation, from the learned potential's structure, with the volume in Å³/atom, the pressure in GPa, the largest force in eV/Å and the energy in meV/atom above the last step's:
18.606 +1.59 0.437 +2.91
18.905 +0.86 0.471 +2.76
18.814 -0.01 0.049 +0.08
18.777 +0.02 0.073 +0.11
18.798 +0.01 0.013 0.00
Relaxed:
P1; a 8.809, b 9.478, c 13.050, α 71.6, β 71.2, γ 81.5
K 0.244 0.265 0.746
K 0.992 0.515 0.746
K 0.672 0.932 0.217
K 0.305 0.089 0.278
K 0.741 0.762 0.747
K 0.492 0.013 0.747
K 0.168 0.429 0.218
K 0.800 0.588 0.280
Ag 0.713 0.322 0.990
Ag 0.239 0.760 0.246
Ag 0.212 0.821 0.990
Ag 0.768 0.201 0.504
Pb 0.366 0.455 0.916
Pb 0.111 0.070 0.582
Pb 0.521 0.951 0.503
Pb 0.917 0.831 0.435
Pb 0.565 0.691 0.059
Pb 0.960 0.570 0.993
Pb 0.868 0.955 0.915
Pb 0.610 0.569 0.581
Pb 0.015 0.454 0.501
Pb 0.414 0.334 0.434
Pb 0.066 0.187 0.057
Pb 0.463 0.071 0.992
Au 0.241 0.764 0.749
Au 0.268 0.702 0.505
Au 0.743 0.261 0.747
Au 0.738 0.261 0.247
O 0.754 0.544 0.947
O 0.224 0.486 0.547
O 0.004 0.744 0.829
O 0.477 0.783 0.669
O 0.122 0.397 0.913
O 0.856 0.626 0.582
O 0.306 0.917 0.471
O 0.679 0.102 0.022
O 0.048 0.627 0.343
O 0.428 0.893 0.150
O 0.677 0.779 0.426
O 0.302 0.243 0.069
O 0.257 0.043 0.945
O 0.729 0.979 0.547
O 0.507 0.244 0.828
O 0.980 0.280 0.665
O 0.624 0.897 0.912
O 0.359 0.127 0.581
O 0.797 0.420 0.475
O 0.174 0.601 0.025
O 0.550 0.133 0.343
O 0.925 0.389 0.153
O 0.175 0.279 0.427
O 0.803 0.743 0.070
K has 5 or 6 O at 2.52–2.91 Å; Ag has 2 O at 2.04–2.06 Å; Pb has 4 or 6 O at 2.14–2.58 Å; Au has 2 O at 2.00–2.02 Å.
By those neighbours, the K polyhedra share edges and faces with one another and form chains; no two Ag share an anion; the Pb polyhedra share edges with one another and form chains; no two Au share an anion. All the bonds between cations and anions together form a three-dimensional network.

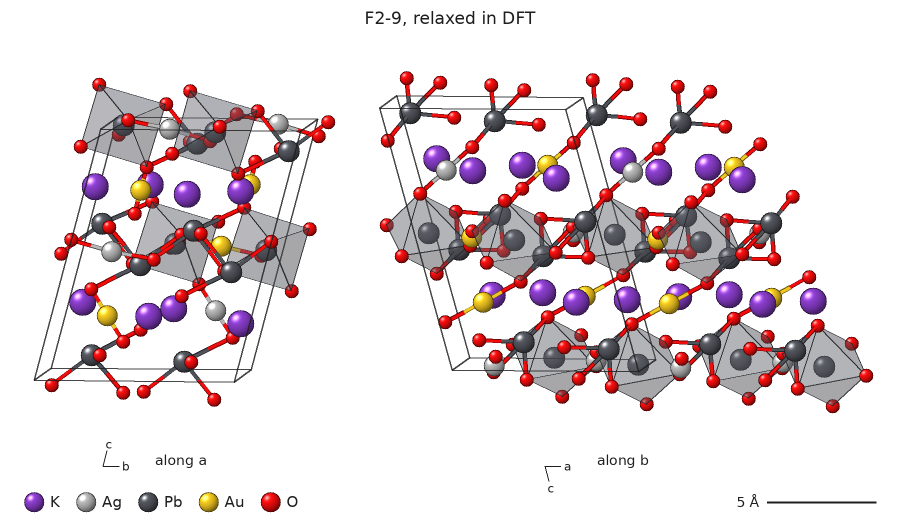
F2-9, relaxed in DFT, seen along a (left) and along b (right), with its conventional cell outlined. Polyhedra are drawn round Pb where four to nine neighbours enclose it, and the bonds of K are left out.

Volume 18.80 Å³/atom. Energy +15.9 meV/atom above DFT's lowest, where the learned potential had +14.1 above its own lowest of these.
On the final k-mesh, 3×3×2, the largest force is 0.022 eV/Å.
The gap is 1.92 eV, and the smallest direct one 1.93 eV.
The valence top lies at k = (0.000, 0.333, 0.000) in the calculated cell's axes, and is 53% O p, 17% Au d, 15% Ag d and 8% Pb s. Its inverse masses along x, y and z are 0.26, 0.15 and 0.71 per electron mass.
The conduction bottom lies at k = (-0.333, 0.333, 0.000) in the calculated cell's axes, and is 40% O p, 35% Pb s, 7% O s, 6% K s and 5% Pb p. Its inverse masses along x, y and z are 0.69, 0.45 and 1.22 per electron mass.
The relaxation and the bands in r²SCAN+rVV10 took 4833 s on 16 CPU cores (AMD EPYC).
In our DFT code, on that code's own k-mesh, r²SCAN without rVV10 gives a gap of 1.82 eV and the hybrid with 19.1% exact exchange 3.09 eV. That share is 1/ε∞, with ε∞ = 5.23 from r²SCAN's linear response for F3-1, since this one's own ε∞ wasn't calculated. Adding the shift gives 3.19 eV.
The density of states per eV and atom, smeared by 0.1 eV, against the energy in eV from the valence top. An orbital's share counts only what lies in the atoms' spheres. Energies with no states are left out. Columns: total, O p, K d, Ag d, Au d, Pb s, Pb p.
-8.0: 0.30 0.06 0.00 0.00 0.01 0.14 0.00
-7.8: 0.66 0.12 0.00 0.01 0.01 0.31 0.00
-7.6: 0.49 0.10 0.00 0.01 0.00 0.23 0.00
-7.4: 0.09 0.02 0.00 0.00 0.00 0.04 0.00
-7.2: 0.23 0.03 0.00 0.00 0.01 0.11 0.00
-7.0: 0.35 0.05 0.00 0.01 0.01 0.16 0.00
-6.8: 0.17 0.03 0.00 0.00 0.00 0.08 0.00
-6.6: 0.01 0.00 0.00 0.00 0.00 0.01 0.00
-5.8: 0.10 0.04 0.00 0.00 0.02 0.00 0.00
-5.6: 0.21 0.09 0.00 0.01 0.04 0.01 0.01
-5.4: 0.23 0.09 0.00 0.01 0.05 0.01 0.01
-5.2: 0.17 0.07 0.00 0.01 0.03 0.00 0.01
-5.0: 0.31 0.12 0.00 0.04 0.04 0.00 0.01
-4.8: 0.52 0.19 0.00 0.08 0.06 0.01 0.03
-4.6: 0.59 0.21 0.00 0.08 0.08 0.00 0.03
-4.4: 0.58 0.21 0.00 0.07 0.08 0.00 0.04
-4.2: 0.55 0.19 0.00 0.08 0.09 0.00 0.03
-4.0: 0.66 0.22 0.00 0.10 0.12 0.00 0.03
-3.8: 0.72 0.23 0.00 0.14 0.11 0.00 0.03
-3.6: 0.76 0.25 0.00 0.15 0.10 0.01 0.04
-3.4: 0.93 0.27 0.00 0.24 0.12 0.01 0.04
-3.2: 0.98 0.23 0.00 0.33 0.13 0.01 0.03
-3.0: 1.15 0.24 0.00 0.46 0.13 0.01 0.03
-2.8: 1.17 0.30 0.00 0.33 0.23 0.01 0.03
-2.6: 1.31 0.37 0.00 0.17 0.43 0.01 0.03
-2.4: 1.30 0.48 0.00 0.11 0.34 0.01 0.03
-2.2: 1.05 0.51 0.00 0.08 0.13 0.01 0.03
-2.0: 1.00 0.52 0.01 0.08 0.08 0.01 0.03
-1.8: 0.99 0.55 0.01 0.07 0.06 0.02 0.02
-1.6: 0.81 0.43 0.00 0.06 0.06 0.02 0.02
-1.4: 0.63 0.28 0.00 0.07 0.07 0.02 0.02
-1.2: 0.77 0.34 0.00 0.11 0.09 0.03 0.02
-1.0: 0.69 0.30 0.00 0.10 0.09 0.02 0.01
-0.8: 0.69 0.30 0.00 0.08 0.11 0.02 0.01
-0.6: 0.71 0.30 0.00 0.07 0.14 0.02 0.01
-0.4: 0.61 0.25 0.00 0.06 0.11 0.03 0.01
-0.2: 0.38 0.16 0.00 0.04 0.06 0.02 0.01
0.0: 0.21 0.09 0.00 0.02 0.03 0.01 0.00
0.2: 0.01 0.00 0.00 0.00 0.00 0.00 0.00
1.8: 0.03 0.01 0.00 0.00 0.00 0.01 0.00
2.0: 0.24 0.07 0.00 0.01 0.01 0.05 0.02
2.2: 0.38 0.11 0.00 0.01 0.01 0.08 0.03
2.4: 0.30 0.08 0.00 0.01 0.01 0.05 0.03
2.6: 0.30 0.07 0.00 0.01 0.01 0.03 0.04
2.8: 0.18 0.03 0.00 0.00 0.01 0.01 0.03
3.0: 0.12 0.02 0.00 0.00 0.00 0.01 0.02
3.2: 0.20 0.03 0.00 0.00 0.00 0.01 0.03
3.4: 0.25 0.04 0.00 0.01 0.01 0.01 0.03
3.6: 0.27 0.05 0.00 0.01 0.01 0.02 0.03
3.8: 0.32 0.06 0.01 0.01 0.01 0.02 0.03
4.0: 0.41 0.08 0.01 0.01 0.02 0.03 0.04
4.2: 0.44 0.09 0.01 0.01 0.03 0.03 0.05
4.4: 0.30 0.05 0.01 0.01 0.02 0.02 0.04
4.6: 0.27 0.04 0.01 0.01 0.01 0.01 0.04
4.8: 0.30 0.04 0.01 0.00 0.01 0.01 0.05
5.0: 0.33 0.05 0.01 0.01 0.01 0.01 0.05
5.2: 0.35 0.05 0.01 0.01 0.01 0.01 0.06
5.4: 0.27 0.04 0.01 0.00 0.01 0.01 0.05
5.6: 0.36 0.05 0.02 0.00 0.01 0.01 0.07
5.8: 0.38 0.05 0.02 0.00 0.01 0.01 0.07
6.0: 0.29 0.04 0.02 0.00 0.01 0.01 0.05
6.2: 0.37 0.04 0.03 0.00 0.01 0.01 0.06
6.4: 0.40 0.05 0.04 0.00 0.01 0.01 0.06
6.6: 0.47 0.05 0.07 0.00 0.01 0.01 0.07
6.8: 0.52 0.05 0.09 0.00 0.01 0.01 0.07
7.0: 0.45 0.04 0.09 0.00 0.00 0.01 0.06
7.2: 0.39 0.03 0.09 0.00 0.00 0.00 0.05
7.4: 0.36 0.03 0.07 0.00 0.00 0.00 0.05
7.6: 0.35 0.03 0.07 0.00 0.00 0.00 0.05
7.8: 0.47 0.05 0.08 0.00 0.00 0.00 0.07
8.0: 0.48 0.04 0.10 0.00 0.00 0.00 0.07
8.2: 0.44 0.04 0.09 0.00 0.00 0.00 0.06

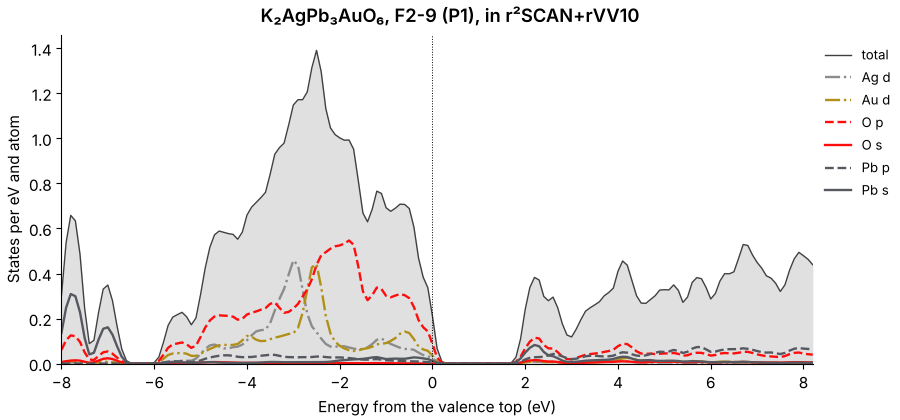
Density of states of F2-9, smeared by 0.1 eV. The gap on the k-mesh is 1.92 eV. The valence top has most weight on O p, and the conduction bottom on O p. No bands along a path were calculated for this cell of 52 atoms.

F2-95, an ordering of polymorph F2, has 52 atoms in the cell that was calculated.
Relaxed:
P1; a 8.706, b 9.555, c 12.956, α 72.0, β 71.8, γ 82.1
K 0.393 0.473 0.906
K 0.245 0.269 0.755
K 0.976 0.502 0.753
K 0.711 0.929 0.207
K 0.752 0.778 0.739
K 0.478 0.007 0.752
K 0.172 0.429 0.213
K 0.802 0.585 0.277
Ag 0.714 0.321 0.995
Ag 0.250 0.762 0.251
Ag 0.273 0.696 0.504
Ag 0.200 0.829 0.998
Pb 0.103 0.079 0.579
Pb 0.516 0.952 0.499
Pb 0.920 0.827 0.430
Pb 0.567 0.686 0.057
Pb 0.964 0.566 0.991
Pb 0.309 0.077 0.278
Pb 0.870 0.950 0.914
Pb 0.610 0.570 0.581
Pb 0.020 0.453 0.501
Pb 0.416 0.336 0.440
Pb 0.068 0.187 0.067
Pb 0.467 0.079 0.993
Au 0.237 0.758 0.742
Au 0.747 0.254 0.746
Au 0.717 0.264 0.237
Au 0.762 0.204 0.504
O 0.734 0.550 0.948
O 0.233 0.477 0.550
O 0.002 0.735 0.823
O 0.477 0.779 0.663
O 0.089 0.384 0.923
O 0.860 0.626 0.580
O 0.304 0.916 0.462
O 0.694 0.100 0.018
O 0.054 0.630 0.344
O 0.426 0.919 0.172
O 0.674 0.777 0.426
O 0.310 0.230 0.083
O 0.254 0.045 0.952
O 0.725 0.990 0.539
O 0.512 0.239 0.826
O 0.986 0.276 0.663
O 0.615 0.896 0.917
O 0.358 0.123 0.578
O 0.798 0.417 0.473
O 0.165 0.614 0.029
O 0.536 0.120 0.326
O 0.907 0.394 0.157
O 0.177 0.286 0.427
O 0.803 0.741 0.067
K has 4 to 6 O at 2.50–2.96 Å; Ag has 2 O at 2.01–2.10 Å; Pb has 3 to 6 O at 2.11–2.63 Å (uncounted ones from 2.63); Au has 2 O at 1.99–2.05 Å.
By those neighbours, the K polyhedra share corners, edges and faces with one another and form chains; no two Ag share an anion; the Pb polyhedra share corners and edges with one another and form chains; no two Au share an anion. All the bonds between cations and anions together form a three-dimensional network.
Volume 18.71 Å³/atom. Energy +25.1 meV/atom above DFT's lowest, where the learned potential had +22.9 above its own lowest of these.
On the final k-mesh, 3×3×2, the largest force is 0.031 eV/Å.
The gap is 1.77 eV, and the smallest direct one 1.79 eV.
The valence top lies at k = (-0.333, 0.333, 0.000) in the calculated cell's axes, and is 35% O p, 26% Ag d, 24% Au d, 7% Au s and 3% Ag s. Its inverse masses along x, y and z are 0.31, 0.38 and 1.33 per electron mass.
The conduction bottom lies at k = (0.333, 0.000, 0.000) in the calculated cell's axes, and is 45% O p, 30% Pb s, 7% Pb p, 6% O s and 5% Au d. Its inverse masses along x, y and z are 0.38, 0.19 and 0.18 per electron mass.
The relaxation and the bands in r²SCAN+rVV10 took 6969 s on 16 CPU cores (AMD EPYC), not counting earlier runs of it.
In our DFT code, on that code's own k-mesh, r²SCAN without rVV10 gives a gap of 1.73 eV and the hybrid with 19.1% exact exchange 2.98 eV. That share is 1/ε∞, with ε∞ = 5.23 from r²SCAN's linear response for F3-1, since this one's own ε∞ wasn't calculated. Adding the shift gives 3.02 eV.

F3-1, one ordering of polymorph F3, has 52 atoms in the cell that was calculated.
Its relaxation, from the learned potential's structure, with the volume in Å³/atom, the pressure in GPa, the largest force in eV/Å and the energy in meV/atom above the last step's:
18.012 +1.62 0.411 +2.68
18.375 +0.53 0.416 +2.82
18.178 -0.02 0.027 0.00
Relaxed:
P1; a 5.955, b 6.991, c 22.958, α 85.7, β 83.8, γ 85.6
K 0.622 0.757 0.876
K 0.122 0.758 0.876
K 0.872 0.258 0.626
K 0.372 0.258 0.626
K 0.122 0.759 0.376
K 0.622 0.758 0.376
K 0.372 0.259 0.126
K 0.872 0.258 0.126
Ag 0.122 0.258 0.876
Ag 0.372 0.758 0.626
Ag 0.622 0.258 0.376
Ag 0.872 0.758 0.126
Pb 0.703 0.227 0.789
Pb 0.541 0.288 0.963
Pb 0.247 0.008 0.751
Pb 0.953 0.727 0.539
Pb 0.791 0.789 0.713
Pb 0.497 0.508 0.501
Pb 0.203 0.227 0.289
Pb 0.042 0.289 0.463
Pb 0.747 0.008 0.251
Pb 0.453 0.727 0.038
Pb 0.292 0.789 0.213
Pb 0.997 0.508 0.001
Au 0.997 0.008 0.001
Au 0.247 0.508 0.751
Au 0.498 0.008 0.501
Au 0.747 0.508 0.251
O 0.880 0.439 0.919
O 0.364 0.076 0.833
O 0.832 0.790 0.977
O 0.411 0.725 0.774
O 0.343 0.585 0.960
O 0.901 0.931 0.791
O 0.130 0.940 0.669
O 0.614 0.576 0.583
O 0.083 0.290 0.727
O 0.662 0.226 0.524
O 0.593 0.085 0.710
O 0.152 0.431 0.541
O 0.381 0.440 0.419
O 0.864 0.076 0.333
O 0.333 0.791 0.477
O 0.912 0.726 0.274
O 0.843 0.586 0.461
O 0.401 0.931 0.291
O 0.630 0.940 0.169
O 0.114 0.576 0.083
O 0.583 0.290 0.227
O 0.161 0.225 0.024
O 0.093 0.085 0.211
O 0.651 0.430 0.041
K has 6 O at 2.63–2.80 Å; Ag has 2 O at 2.07 Å; Pb has 4 or 6 O at 2.17–2.58 Å; Au has 2 O at 2.01 Å.
By those neighbours, the K polyhedra share faces with one another and form chains; no two Ag share an anion; the Pb polyhedra share edges with one another and form chains; no two Au share an anion. All the bonds between cations and anions together form a three-dimensional network.

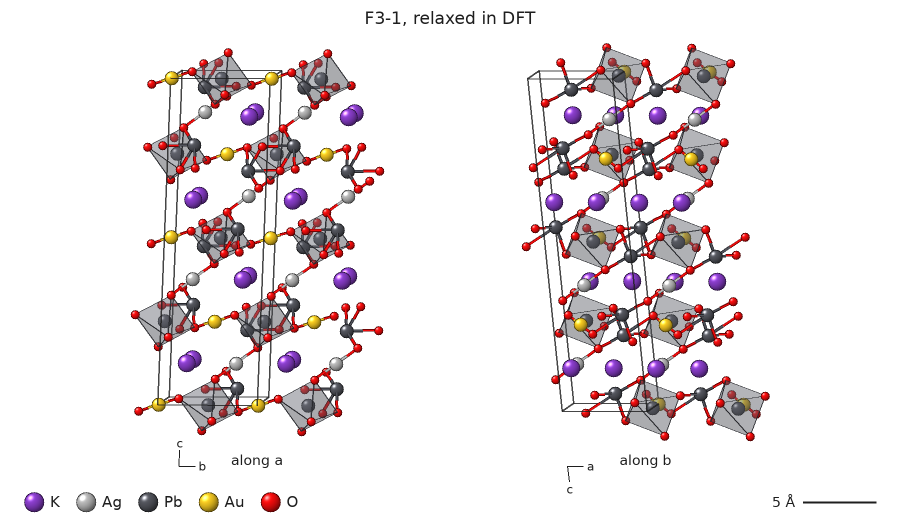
F3-1, relaxed in DFT, seen along a (left) and along b (right), with its conventional cell outlined. Polyhedra are drawn round Pb where four to nine neighbours enclose it, and the bonds of K are left out.

Volume 18.18 Å³/atom. Energy 0.0 meV/atom above DFT's lowest, where the learned potential had 0.0 above its own lowest of these.
On the final k-mesh, 4×4×1, the largest force is 0.036 eV/Å.
The gap is 1.76 eV, and the smallest direct one 1.86 eV.
The valence top lies at k = (0.500, 0.250, 0.000) in the calculated cell's axes, and is 34% O p, 24% Ag d, 21% Au d, 10% Pb s and 4% Au s. Its inverse masses along x, y and z are 1.02, 0.49 and 1.39 per electron mass.
The conduction bottom lies at k = (0.000, 0.500, 0.000) in the calculated cell's axes, and is 38% O p, 34% Pb s, 9% K s, 8% O s and 5% Pb p. Its inverse masses along x, y and z are 1.25, 1.92 and 2.00 per electron mass.
The relaxation and the bands in r²SCAN+rVV10 took 9410 s on 16 CPU cores (AMD EPYC).
In our DFT code, on that code's own k-mesh, r²SCAN without rVV10 gives a gap of 2.05 eV and the hybrid with 19.1% exact exchange 3.31 eV. That share is 1/ε∞, with ε∞ = 5.23 from r²SCAN's linear response for this state. Adding the shift gives 3.02 eV.
The density of states per eV and atom, smeared by 0.1 eV, against the energy in eV from the valence top. An orbital's share counts only what lies in the atoms' spheres. Energies with no states are left out. Columns: total, O p, K d, Ag d, Au d, Pb s, Pb p.
-8.0: 0.33 0.06 0.00 0.00 0.01 0.15 0.00
-7.8: 0.68 0.13 0.00 0.01 0.01 0.32 0.00
-7.6: 0.46 0.09 0.00 0.00 0.01 0.21 0.00
-7.4: 0.05 0.01 0.00 0.00 0.00 0.02 0.00
-7.2: 0.22 0.03 0.00 0.00 0.01 0.11 0.00
-7.0: 0.38 0.06 0.00 0.01 0.01 0.18 0.00
-6.8: 0.15 0.02 0.00 0.00 0.00 0.07 0.00
-6.6: 0.01 0.00 0.00 0.00 0.00 0.01 0.00
-6.0: 0.01 0.00 0.00 0.00 0.00 0.00 0.00
-5.8: 0.11 0.04 0.00 0.00 0.03 0.00 0.01
-5.6: 0.18 0.07 0.00 0.01 0.04 0.01 0.01
-5.4: 0.26 0.11 0.00 0.01 0.06 0.01 0.01
-5.2: 0.14 0.05 0.00 0.01 0.03 0.00 0.00
-5.0: 0.31 0.12 0.00 0.04 0.05 0.01 0.01
-4.8: 0.61 0.22 0.00 0.09 0.08 0.00 0.03
-4.6: 0.73 0.26 0.00 0.11 0.10 0.00 0.04
-4.4: 0.52 0.19 0.00 0.07 0.07 0.00 0.03
-4.2: 0.49 0.17 0.00 0.07 0.08 0.00 0.03
-4.0: 0.77 0.25 0.00 0.13 0.14 0.00 0.04
-3.8: 0.73 0.23 0.00 0.14 0.11 0.00 0.04
-3.6: 0.85 0.26 0.00 0.18 0.12 0.01 0.04
-3.4: 0.93 0.24 0.00 0.27 0.12 0.01 0.03
-3.2: 0.96 0.21 0.00 0.34 0.12 0.01 0.03
-3.0: 1.13 0.22 0.00 0.48 0.14 0.01 0.02
-2.8: 1.18 0.29 0.00 0.22 0.35 0.01 0.03
-2.6: 1.47 0.43 0.00 0.16 0.49 0.01 0.03
-2.4: 1.13 0.51 0.00 0.10 0.18 0.01 0.03
-2.2: 1.01 0.53 0.00 0.09 0.08 0.01 0.03
-2.0: 0.90 0.48 0.01 0.08 0.05 0.01 0.02
-1.8: 1.00 0.54 0.01 0.07 0.06 0.02 0.02
-1.6: 1.02 0.52 0.00 0.08 0.08 0.03 0.03
-1.4: 0.67 0.31 0.00 0.07 0.07 0.03 0.02
-1.2: 0.69 0.31 0.00 0.10 0.08 0.02 0.02
-1.0: 0.61 0.27 0.00 0.09 0.07 0.02 0.01
-0.8: 0.63 0.27 0.00 0.07 0.09 0.03 0.01
-0.6: 0.67 0.29 0.00 0.06 0.13 0.02 0.01
-0.4: 0.51 0.21 0.00 0.05 0.10 0.02 0.01
-0.2: 0.44 0.19 0.00 0.04 0.08 0.02 0.01
0.0: 0.10 0.04 0.00 0.01 0.02 0.01 0.00
1.8: 0.02 0.00 0.00 0.00 0.00 0.00 0.00
2.0: 0.19 0.05 0.00 0.00 0.00 0.03 0.02
2.2: 0.43 0.13 0.00 0.01 0.01 0.09 0.03
2.4: 0.35 0.10 0.00 0.01 0.01 0.06 0.03
2.6: 0.24 0.06 0.00 0.01 0.01 0.03 0.04
2.8: 0.19 0.04 0.00 0.01 0.01 0.01 0.04
3.0: 0.14 0.02 0.00 0.00 0.00 0.01 0.02
3.2: 0.13 0.02 0.00 0.00 0.00 0.00 0.02
3.4: 0.36 0.07 0.01 0.01 0.01 0.02 0.05
3.6: 0.33 0.06 0.01 0.01 0.01 0.02 0.04
3.8: 0.30 0.06 0.01 0.01 0.01 0.02 0.03
4.0: 0.33 0.06 0.01 0.01 0.02 0.02 0.04
4.2: 0.37 0.08 0.01 0.01 0.03 0.02 0.04
4.4: 0.28 0.05 0.01 0.01 0.02 0.02 0.03
4.6: 0.23 0.04 0.01 0.00 0.01 0.02 0.03
4.8: 0.30 0.04 0.01 0.01 0.01 0.02 0.05
5.0: 0.36 0.05 0.01 0.01 0.01 0.01 0.06
5.2: 0.30 0.04 0.01 0.00 0.01 0.01 0.05
5.4: 0.30 0.04 0.01 0.00 0.01 0.01 0.05
5.6: 0.44 0.06 0.02 0.00 0.01 0.01 0.09
5.8: 0.39 0.05 0.02 0.00 0.01 0.01 0.08
6.0: 0.36 0.05 0.02 0.00 0.01 0.01 0.07
6.2: 0.35 0.05 0.03 0.00 0.01 0.00 0.06
6.4: 0.40 0.05 0.03 0.00 0.01 0.01 0.08
6.6: 0.40 0.05 0.05 0.00 0.01 0.01 0.07
6.8: 0.37 0.03 0.08 0.00 0.00 0.01 0.05
7.0: 0.43 0.03 0.11 0.00 0.00 0.00 0.05
7.2: 0.35 0.02 0.09 0.00 0.00 0.00 0.05
7.4: 0.36 0.03 0.09 0.00 0.00 0.00 0.05
7.6: 0.41 0.03 0.09 0.00 0.00 0.00 0.05
7.8: 0.44 0.04 0.09 0.00 0.00 0.00 0.07
8.0: 0.40 0.04 0.10 0.00 0.00 0.00 0.06

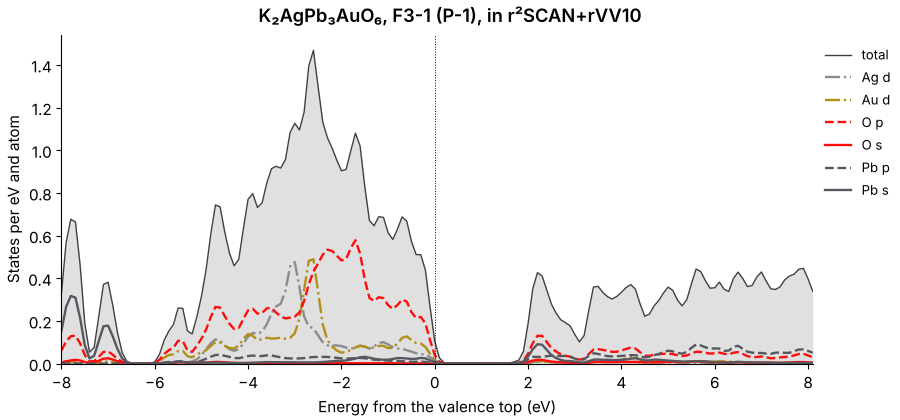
Density of states of F3-1, smeared by 0.1 eV. The gap on the k-mesh is 1.76 eV. The valence top has most weight on O p, and the conduction bottom on O p. No bands along a path were calculated for this cell of 52 atoms.
